# Raman spectra of a single crystal: Mn2NiHgO6, polymorph S2

The nominal charges in Mn2NiHgO6 are Mn +4, Ni +2, Hg +2 and O -2.

The modes are from r²SCAN+rVV10 with a Hubbard U of 5.79 eV on Mn and 5.65 eV on Ni, and the response to a field from HSE06, in our DFT code. The log of the vibrations tells of the spins and the U.

A single crystal shows a mode's Raman tensor entry by entry. With the laser polarised along i and the analyser along j, a line's area goes as the square of the entry ij, summed over a degenerate mode's partners, times (ν₀ − ν)⁴ (n + 1)/ν, as in a powder. So turning the crystal sorts the lines by symmetry. The tensors are those calculated for the Raman spectrum, in the Cartesian axes of the relaxed cell, and are printed in its log.

The largest area is that of the mode at 583 cm⁻¹ (A1g) in the geometry xx, where the squared entry is 415.5782 Å⁴/amu. With that as 100, at 532 nm and 300 K, the areas are:

| cm⁻¹ | Symmetry | xx | yy | zz | yz | xz | xy |
| --- | --- | --- | --- | --- | --- | --- | --- |
| 47.7 | Eg | 1.8 | 1.8 | 0.0 | 0.8 | 0.8 | 1.8 |
| 59.1 | A1g | 2.6 | 2.6 | 36.0 | 0.0 | 0.0 | 0.0 |
| 71.6 | Eg | 0.0 | 0.0 | 0.0 | 1.5 | 1.5 | 0.0 |
| 128.7 | Eg | 0.2 | 0.2 | 0.0 | 0.9 | 0.9 | 0.2 |
| 134.3 | Eg | 0.2 | 0.2 | 0.0 | 0.0 | 0.0 | 0.2 |
| 183.1 | A1g | 4.3 | 4.3 | 1.3 | 0.0 | 0.0 | 0.0 |
| 206.4 | A1g | 15.8 | 15.8 | 14.1 | 0.0 | 0.0 | 0.0 |
| 237.6 | Eg | 0.2 | 0.2 | 0.0 | 0.7 | 0.7 | 0.2 |
| 238.8 | Eg | 0.0 | 0.0 | 0.0 | 0.6 | 0.6 | 0.0 |
| 270.6 | Eg | 0.4 | 0.4 | 0.0 | 2.5 | 2.5 | 0.4 |
| 271.4 | Eg | 1.2 | 1.2 | 0.0 | 0.2 | 0.2 | 1.2 |
| 277.5 | A1g | 7.5 | 7.5 | 0.0 | 0.0 | 0.0 | 0.0 |
| 333.0 | Eg | 0.6 | 0.6 | 0.0 | 0.0 | 0.0 | 0.6 |
| 340.6 | Eg | 0.0 | 0.0 | 0.0 | 1.1 | 1.1 | 0.0 |
| 344.6 | A1g | 7.2 | 7.2 | 9.1 | 0.0 | 0.0 | 0.0 |
| 370.2 | Eg | 8.5 | 8.5 | 0.0 | 0.2 | 0.2 | 8.5 |
| 372.6 | Eg | 3.7 | 3.7 | 0.0 | 15.2 | 15.2 | 3.7 |
| 377.8 | A1g | 0.0 | 0.0 | 6.0 | 0.0 | 0.0 | 0.0 |
| 457.9 | Eg | 5.2 | 5.2 | 0.0 | 7.2 | 7.2 | 5.2 |
| 459.3 | Eg | 0.7 | 0.7 | 0.0 | 4.8 | 4.8 | 0.7 |
| 482.3 | A1g | 23.1 | 23.1 | 12.2 | 0.0 | 0.0 | 0.0 |
| 495.8 | Eg | 0.2 | 0.2 | 0.0 | 1.3 | 1.3 | 0.2 |
| 507.1 | Eg | 0.1 | 0.1 | 0.0 | 2.1 | 2.1 | 0.1 |
| 520.7 | Eg | 0.3 | 0.3 | 0.0 | 0.3 | 0.3 | 0.3 |
| 536.5 | Eg | 0.2 | 0.2 | 0.0 | 1.2 | 1.2 | 0.2 |
| 540.1 | A1g | 24.2 | 24.2 | 4.1 | 0.0 | 0.0 | 0.0 |
| 582.5 | Eg | 0.9 | 0.9 | 0.0 | 3.8 | 3.8 | 0.9 |
| 583.1 | A1g | 100.0 | 100.0 | 73.8 | 0.0 | 0.0 | 0.0 |
| 597.8 | Eg | 0.6 | 0.6 | 0.0 | 6.5 | 6.5 | 0.6 |
| 633.5 | A1g | 10.8 | 10.8 | 20.6 | 0.0 | 0.0 | 0.0 |

The Raman tensors are static ones, which hold for a laser well below the crystal's electronic transitions. On its k-mesh, r²SCAN+rVV10+U gives a gap of 1.02 eV and a smallest direct gap of 1.07 eV. The HSE06 run for the field gives a gap of 2.36 eV on its own mesh. The laser's 2.33 eV lies within the range of these gaps, so the light may be absorbed, and the scattering may be resonant or nearly so.

These gaps are only a guide to where absorption starts, since semilocal functionals tend to make gaps too small, a k-mesh can miss the band edges, and excitons are left out. The modes' frequencies and symmetries don't depend on the laser, but the strengths are those of scattering far from resonance, and a spectrum measured with this laser may have different ones.

A band gap doesn't give the energies of any transitions within the d shell of Mn and the d shell of Ni, which can lie below it. One near the laser's energy could change the lines' strengths.

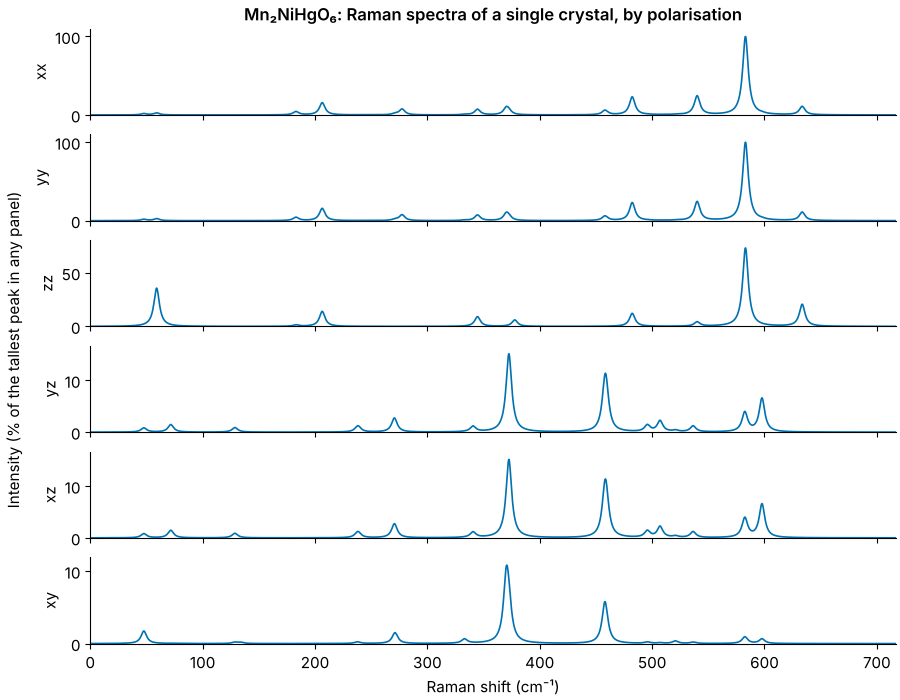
The Raman spectra of a single crystal of polymorph S2 of Mn2NiHgO6 at 532 nm and 300 K, with resonance left out. Each panel's two letters are the Cartesian axes along which the incoming and the scattered light are polarised, and each has its own scale. Lines are drawn 6 cm⁻¹ wide.
